# Growing a film: the amorphous limit and substrates: Co3Mo5F26, polymorph F1

The nominal charges in Co3Mo5F26 are Co +2, Mo +4 and F -1.

Five copies of S1, of 102 atoms each, were melted in the learned potential at 2000 K, which is superheated and no melting point, and held there for 8 ps. Each liquid was relaxed as it stood, and also cooled from 1500 to 400 K at 34.4 K/ps and then relaxed.

To melt it, the crystal was expanded and heated in steps. The slowest element's mean square displacement in each step, as the median of the five, and then in each held liquid over its second half:
```
1200 K  0.40 Å²
1600 K  1.25 Å²
2000 K  6.02 Å²
in the liquids: 10.7 10.6 6.2 7.4 7.3 Å²
```

Energies in meV/atom at 0 K. Strongest Bragg peak (S1 has 0.96; above 0.5 not counted as a glass). Share of the nominal anions bonded to another one.
```
melt  quench   E - E(S1)  V/V(S1)  Bragg peak  paired anions
   1  at once      +74.6     1.15        0.14           0.00
   2  at once      +77.0     1.11        0.21           0.00
   3  at once      +85.8     1.23        0.15           0.00
   4  at once     +102.7     1.12        0.14           0.00
   5  at once      +97.9     1.16        0.12           0.00
   1  cooled       +69.0     1.17        0.12           0.00
   2  cooled       +73.9     1.24        0.13           0.00
   3  cooled       +75.6     1.30        0.15           0.00
   4  cooled       +63.3     1.16        0.14           0.00
   5  cooled       +66.6     1.23        0.20           0.00
at once: 5 glasses, lowest +74.6, mean +87.6, standard deviation 12.4
cooled: 5 glasses, lowest +63.3, mean +69.7, standard deviation 5.1
```

The samples are small and were cooled in picoseconds, so a real amorphous film would lie lower, and the limit is an upper bound. The standard deviation is between melts, and leaves out the error of the potential. Only lattices were compared, with nothing calculated of the interface or of reactions at it. Matches in large cells often arise by chance.

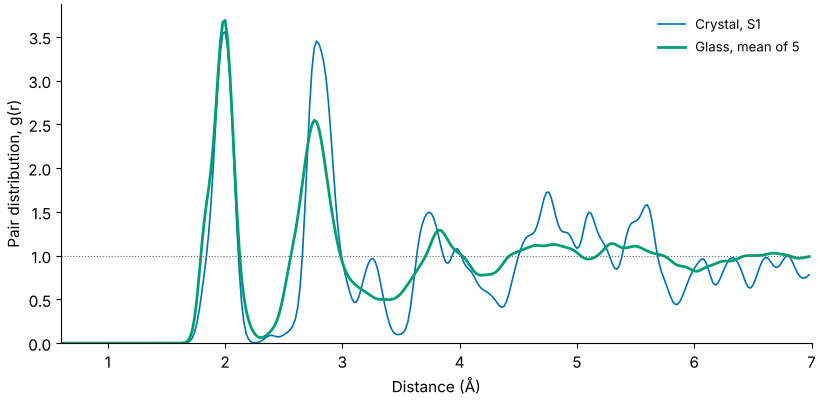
The pair distribution of all atoms in S1 and in the cooled glasses, broadened by 0.05 Å.

Each close polymorph's matches follow. Planes are indexed in the conventional cell on the first line, and a positive strain stretches the film.

```
F1: P-1, a b c 5.042 7.422 12.118, angles 105.5 92.6 91.8, from DFT, at this ordering's positions with shared sites taken as one
substrate  face        film plane  cells, film:substrate  area (Å²)  film's strains (%)
MgO        (1 1 0)     (0 0 1)                       1:3       37.2  +2.28 -2.80
Pt         (1 1 1)     (0 0 1)                      2:11       73.5  +0.19 -1.91
substrates that match: 2 of 29
```

```
S45: P1, a b c 7.524 7.526 7.526, angles 88.9 82.9 83.5, from DFT
substrate  face        film plane  cells, film:substrate  area (Å²)  film's strains (%)
LaAlO3     (0 1 -1 2)  (1 0 0)                       1:2       57.2  +1.40 -0.42
CaF2       (0 0 1)     (1 0 0)                       1:4       58.6  +2.73 +0.72
Au         (1 1 1)     (0 1 0)                       1:8       58.3  +2.90 +0.85
Pt         (1 1 1)     (1 0 1)                      1:11       73.5  +0.85 -2.56
BaF2       (1 1 0)     (0 1 1)                       1:3       80.6  +1.45 +0.27
KTaO3      (1 1 1)     (0 1 0)                       2:4      109.9  -0.14 -2.13
substrates that match: 9 of 29, the first 6 shown
```

```
S73: P1, a b c 7.543 7.546 7.562, angles 82.7 88.5 82.3, from DFT
substrate  face        film plane  cells, film:substrate  area (Å²)  film's strains (%)
LaAlO3     (0 1 -1 2)  (0 1 0)                       1:2       57.2  +1.35 -1.07
Au         (1 1 1)     (0 0 1)                       1:8       58.3  +2.13 +1.25
CaF2       (0 0 1)     (0 1 0)                       1:4       58.6  +2.69 +0.07
BaF2       (1 1 0)     (1 0 1)                       1:3       80.6  +1.35 +0.03
KTaO3      (1 1 1)     (0 0 1)                       2:4      109.9  -0.89 -1.74
ZnO        (0 0 0 1)   (0 0 1)                      2:12      108.5  -1.51 -2.35
substrates that match: 9 of 29, the first 6 shown
```

```
S52: Cm, a b c 9.656 11.701 7.670, angles 90.0 90.6 90.0, from DFT
substrate  face        film plane  cells, film:substrate  area (Å²)  film's strains (%)
CaF2       (0 0 1)     (1 1 0)                       1:4       58.6  +1.00 -0.28
Si         (0 0 1)     (1 1 0)                       1:4       59.1  +1.40 +0.12
LaAlO3     (0 1 -1 2)  (1 1 0)                       1:2       57.2  -0.27 -1.46
GaP        (0 0 1)     (1 1 0)                       1:4       59.2  +1.49 +0.20
NdGaO3     (1 0 1)     (1 1 0)                       1:1       59.6  +1.76 +0.69
SrTiO3     (0 0 1)     (1 1 0)                       1:4       60.7  +2.83 +1.53
substrates that match: 10 of 29, the first 6 shown
```

```
F2: Cm, a b c 11.120 10.116 7.622, angles 90.0 91.0 90.0, from DFT, at this ordering's positions with shared sites taken as one
substrate  face        film plane  cells, film:substrate  area (Å²)  film's strains (%)
LaAlO3     (0 1 -1 2)  (1 1 0)                       1:2       57.2  +0.79 -0.97
CaF2       (0 0 1)     (1 1 0)                       1:4       58.6  +2.09 +0.20
Si         (0 0 1)     (1 1 0)                       1:4       59.1  +2.50 +0.60
GaP        (0 0 1)     (1 1 0)                       1:4       59.2  +2.58 +0.68
NdGaO3     (1 0 1)     (1 1 0)                       1:1       59.6  +2.87 +1.16
Au         (1 1 1)     (1 1 -1)                     1:11       80.2  +2.16 -1.67
substrates that match: 11 of 29, the first 6 shown
```

```
F3: C2/m, a b c 10.497 15.354 7.668, angles 90.0 133.0 90.0, from DFT, at this ordering's positions with shared sites taken as one
substrate  face        film plane  cells, film:substrate  area (Å²)  film's strains (%)
SrTiO3     (1 1 0)     (2 0 -1)                      1:4       85.9  +1.52 -1.74
AlN        (0 0 0 1)   (0 2 1)                      1:12      100.0  +2.35 -2.14
Al2O3      (0 1 -1 2)  (0 2 1)                       1:4       97.2  -0.09 -2.51
LaAlO3     (0 0 0 1)   (0 2 1)                       1:4       99.2  +1.96 -2.52
Cu         (1 1 1)     (0 1 0)                      2:21      115.3  -0.11 -1.99
substrates that match: 5 of 29
```

```
S38: Cm, a b c 9.853 11.565 7.627, angles 90.0 90.8 90.0, from DFT
substrate  face        film plane  cells, film:substrate  area (Å²)  film's strains (%)
CaF2       (0 0 1)     (1 1 0)                       1:4       58.6  +1.08 +0.06
LaAlO3     (0 1 -1 2)  (1 1 0)                       1:2       57.2  -0.22 -1.08
Si         (0 0 1)     (1 1 0)                       1:4       59.1  +1.49 +0.46
GaP        (0 0 1)     (1 1 0)                       1:4       59.2  +1.58 +0.55
NdGaO3     (1 0 1)     (1 1 0)                       1:1       59.6  +1.92 +0.96
Au         (1 1 1)     (0 0 1)                       1:8       58.3  +2.00 +0.35
substrates that match: 12 of 29, the first 6 shown
```

Those substrates' conventional cells, in Å, as relaxed in r²SCAN+rVV10:
```
MgO      Fm-3m     4.187 4.187 4.187
Pt       Fm-3m     3.929 3.929 3.929
LaAlO3   R-3c      5.351 5.351 13.075
CaF2     Fm-3m     5.413 5.413 5.413
Au       Fm-3m     4.103 4.103 4.103
BaF2     Fm-3m     6.166 6.166 6.166
KTaO3    Pm-3m     3.982 3.982 3.982
ZnO      P6_3mc    3.231 3.231 5.201
Si       Fd-3m     5.434 5.434 5.434
GaP      F-43m     5.439 5.439 5.439
NdGaO3   Pnma      5.504 7.711 5.429
SrTiO3   Pm-3m     3.897 3.897 3.897
AlN      P6_3mc    3.101 3.101 4.969
Al2O3    R-3c      4.750 4.750 12.962
Cu       Fm-3m     3.561 3.561 3.561
```
